# Band edges against the vacuum: K4TaNbVSbO12, polymorph S14

The nominal charges in K4TaNbVSbO12 are K +1, Ta +5, Nb +5, V +5, Sb +5 and O -2.

## Set-up

The slabs are cut from polymorph S14, in its state S39, as DFT relaxed it. The slabs are those of the surface energies, with the same indices.

A crystal's levels have no zero of their own, so a slab ties them to the vacuum. A thin slab's own levels are moved by its faces and by confinement, so the crystal's edges are carried into it instead, by the potential at the cores of the atoms in its middle. The ionisation energy runs from the valence top to the vacuum, and the electron affinity from the conduction bottom. Both depend on the face, through its dipole.

## The crystal

In r²SCAN+rVV10 on a 5×3×2 mesh, VASP printed the potential at each atom's core, and the levels at the k-points of the two edges:

```
 average (electrostatic) potential at core
       1-117.8104       2-117.7802       3-117.7802       4-117.7892       5-118.3456
       6-118.3457       7-117.7599       8-117.8472       9-117.8471      10-117.8326
      11-117.7783      12-117.7786      13-117.7215      14-117.7241      15-117.7244
      16-117.7871      17-118.3740      18-118.3742      19-117.7778      20-117.7815
      21-117.7813      22-117.7938      23-117.6988      24-117.6986      25-117.8008
      26-117.8373      27-117.8371      28-117.7479      29-118.3482      30-118.3480
      31-117.7899      32-117.7396      33-117.7400      34-117.7125      35-117.7814
      36-117.7813      37 -78.8166      38 -78.7119      39 -78.7233      40 -78.8157
      41 -78.8129      42 -78.7147      43 -78.7196      44 -78.8053      45 -78.8073
      46 -78.7204      47 -78.7041      48 -78.8248      49-102.5812      50-102.5708
      51-102.5577      52-110.5752      53-110.5707      54-110.5448      55 -87.2994
      56 -87.2730      57 -87.2974      58 -95.5024      59 -95.4523      60 -95.4573

 k-point     4 :       0.0000    0.3333    0.0000
  band No.  band energies     occupation 
    241       4.4913      2.00000
    242       4.5356      2.00000
    243       4.5787      2.00000
    244       7.2174      0.00000
    245       7.2892      0.00000
    246       7.3151      0.00000

 k-point     1 :       0.0000    0.0000    0.0000
  band No.  band energies     occupation 
    241       4.2405      2.00000
    242       4.3756      2.00000
    243       4.3869      2.00000
    244       7.1667      0.00000
    245       7.1687      0.00000
    246       7.3375      0.00000
```

The highest filled level is 4.579 eV and the lowest empty one 7.167, on the crystal's own zero. The band structure of this state, which has more k-points and is given with its DFT results, found its top 0.000 eV above the mesh's, so at 4.579 eV, and a gap of 2.588.

## The (001) face

The slab has 60 atoms in 1 repeat of the crystal, and as cut is 13.8 Å thick. No thicker one was run in DFT.

This is VASP's electrostatic energy of an electron, averaged over planes, on the slab's own zero. Each pair is a height above the slab's middle in Å and the energy in eV.

```
−14.16 5.492; −13.66 5.492; −13.16 5.492; −12.66 5.491; −12.16 5.491; −11.66 5.491; −11.16 5.490; −10.66 5.490; −10.16 5.490; −9.66 5.488; −9.16 5.475; −8.66 5.409; −8.16 5.009; −7.66 2.139; −7.16 −7.198; −6.66 −4.204; −6.16 3.079; −5.66 −0.894; −5.16 −13.094; −4.66 −11.073; −4.16 2.003; −3.66 3.350; −3.16 −5.582; −2.66 −6.211; −2.16 2.401; −1.66 −0.142; −1.16 −13.370; −0.66 −13.168; −0.16 −0.556; 0.34 1.153; 0.84 −8.046; 1.34 −7.282; 1.84 0.771; 2.34 −2.333; 2.84 −16.019; 3.34 −14.003; 3.84 −1.916; 4.34 −0.389; 4.84 −8.688; 5.34 −9.254; 5.84 −0.545; 6.34 −2.837; 6.84 −10.994; 7.34 −8.479; 7.84 0.045; 8.34 4.074; 8.84 5.659; 9.34 5.882; 9.84 5.918; 10.34 5.924; 10.84 5.926; 11.34 5.926; 11.84 5.927; 12.34 5.928; 12.84 5.928; 13.34 5.929; 13.84 5.929; 14.34 5.929
```

The vacuum level, read 1.5 Å from the cell's edge, is 5.492 eV below the slab and 5.929 above it. It changes by 0.001 eV over the next 0.7 Å inward.

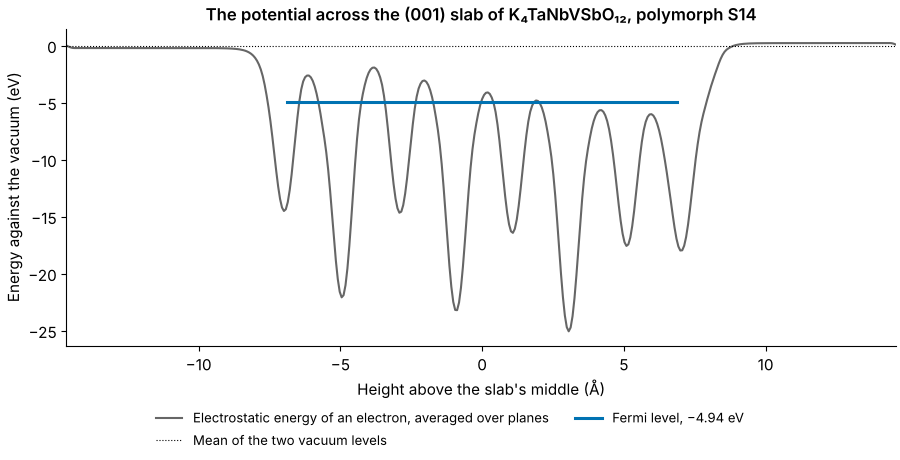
The potential across the (001) slab in r²SCAN+rVV10, with its Fermi level. The step at the cell's edge is the dipole correction.

```
 E-fermi :   0.7737     XC(G=0):  -6.6388     alpha+bet :-11.3904
```

The slab's Fermi level is 0.774 eV, so its work function is 4.72 and 5.16 eV below and above. The crystal has a gap and this slab has none, so the face's own states hold the Fermi level, and it gives no band edges.

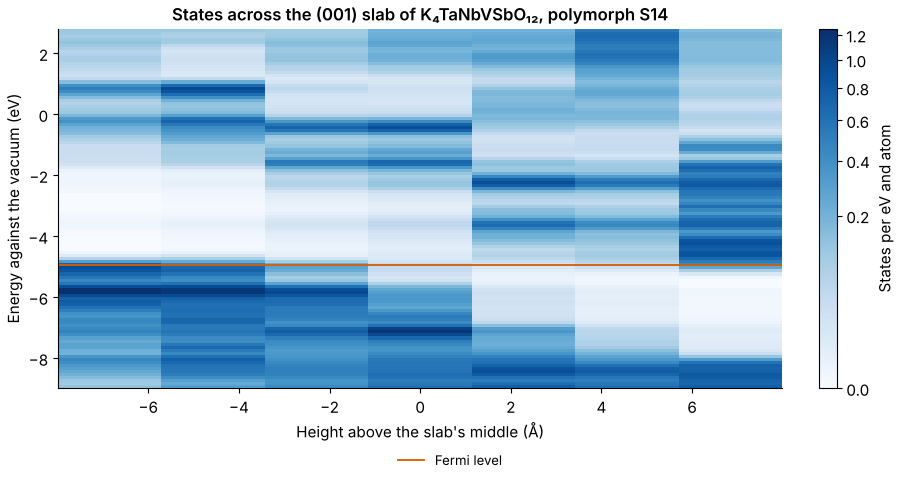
The density of states in slices across the (001) slab in r²SCAN+rVV10, counting only what lies within the atoms' spheres, with each atom shared between its two nearest slices. It comes from a 4×2×1 mesh with each level broadened by a Gaussian of 0.1 eV, so edges are blurred and a wide band can show false dips. The colour scale is stretched at its low end, so that faint states show.

## Limits

The faces are clean and in vacuum. Water, adsorbates or another termination add dipoles, which would move these levels. Spin–orbit coupling is left out, and would move an edge that lies on a heavy element. (001) gives no band edges, since its slab has no gap, so the face's own states set the potential inside it.
